# Electron–phonon coupling and superconductivity: CaNi5Sn3, polymorph S1

CaNi5Sn3 is treated as an alloy, with no charges.

## Electron–phonon coupling and superconductivity of CaNi5Sn3 in polymorph S1

Structure: S1 (P-62m), 18 atoms

Phonons scatter a metal's electrons between states at the Fermi level, and the strength λ of that scattering sets their extra mass and whether they pair. It is λ = N Σ ⟨|∂H/∂q|²⟩/ω², summed over the modes of a supercell, where N is its density of states for one spin, q is a mode's mass-weighted amplitude, and the mean is over pairs of states at the Fermi level.

The modes are sorted by frequency into groups. A group's modes are displaced together, each by A/ω with a random sign, so that the mean square change ΔH of the Hamiltonian is A² times the group's sum, apart from cross terms that average out over patterns of signs. A is set so that no atom moves by more than 0.04 Å. VASP calculates each arrangement forward and reversed. Its Hamiltonian is rebuilt among the states at rest within 2 eV of the Fermi level, from its levels and the overlaps of the smooth orbitals, and ΔH is half the difference of the two.

Gaussians stand for the Fermi surface, and their width is their standard deviation. S is the weighted sum of |ΔH|² over pairs of different states, and P their weight. Pairs that lie too close in wave vector for the supercell to tell apart have the rest of the weight, n² − P, where n is the mesh's own density of states. They take D, the variance of the states' own shifts. So the mean square is [S + (n² − P) D]/n², or S/P where P exceeds n².

The modes are those of the learned potential PET-MAD. The same runs correct their stiffness: r is DFT's restoring work on a group, −Σ F·u over the atoms' forces and displacements, over the potential's, which is A² for each mode. A group's coupling is then λ = N × mean square/(A² r), and its frequency is the potential's times √r.

### The density of states

The electron density of the primitive cell of 18 atoms was converged on a mesh of 6×3×3, in r²SCAN+rVV10:

```
ENCUT = 500
EDIFF = 1.8e-06
NBANDS = 159
ISMEAR = 0
SIGMA = 0.15
METAGGA = R2SCAN
LUSE_VDW = True
BPARAM = 11.95
CPARAM = 0.0093
ISYM = -1
```

```
       N       E                     dE             d eps       ncg     rms          rms(c)
DAV:   1    -0.306394122321E+03   -0.30639E+03   -0.25691E+01 15970   0.154E+02    0.448E+01
DAV:   2    -0.396711214478E+03   -0.90317E+02   -0.83444E+02 13340   0.637E+02    0.736E+01
DAV:   3    -0.343879738855E+03    0.52831E+02   -0.26663E+02 14070   0.402E+02    0.561E+01
DAV:   4    -0.322956017510E+03    0.20924E+02   -0.10942E+02 16370   0.199E+02    0.371E+01
DAV:   5    -0.313872047040E+03    0.90840E+01   -0.22878E+01 15540   0.128E+02    0.260E+01
DAV:   6    -0.310961612241E+03    0.29104E+01   -0.62568E+00 16030   0.622E+01    0.235E+01
DAV:   7    -0.308117952984E+03    0.28437E+01   -0.24667E+00 15670   0.461E+01    0.220E+01
DAV:   8    -0.300344833444E+03    0.77731E+01   -0.89297E+00 16360   0.946E+01    0.135E+01
DAV:   9    -0.298948008257E+03    0.13968E+01   -0.36105E+00 16550   0.444E+01    0.899E+00
DAV:  10    -0.298314933112E+03    0.63308E+00   -0.11114E+00 16560   0.314E+01    0.541E+00
DAV:  11    -0.298199114727E+03    0.11582E+00   -0.44591E-01 16510   0.135E+01    0.423E+00
DAV:  12    -0.298124745187E+03    0.74370E-01   -0.16117E-01 16230   0.113E+01    0.331E+00
DAV:  13    -0.298058437071E+03    0.66308E-01   -0.39818E-01 16370   0.223E+01    0.216E+00
DAV:  14    -0.298068898288E+03   -0.10461E-01   -0.17453E-01 16360   0.590E+00    0.225E+00
DAV:  15    -0.298060819299E+03    0.80790E-02   -0.21237E-02 16770   0.218E+00    0.189E+00
DAV:  16    -0.298070761711E+03   -0.99424E-02   -0.11938E-02 16700   0.344E+00    0.227E+00
DAV:  17    -0.298046419591E+03    0.24342E-01   -0.17895E-02 14520   0.493E+00    0.112E+00
DAV:  18    -0.298043183540E+03    0.32361E-02   -0.53858E-02 16670   0.653E+00    0.624E-01
DAV:  19    -0.298043366103E+03   -0.18256E-03   -0.97175E-03 15350   0.134E+00    0.580E-01
DAV:  20    -0.298041555783E+03    0.18103E-02   -0.15633E-03 15380   0.131E+00    0.309E-01
DAV:  21    -0.298041262887E+03    0.29290E-03   -0.45129E-03 15650   0.212E+00    0.232E-01
DAV:  22    -0.298041345885E+03   -0.82998E-04   -0.24789E-03 15620   0.184E+00    0.205E-01
DAV:  23    -0.298041187398E+03    0.15849E-03   -0.14908E-03 14060   0.168E+00    0.184E-01
DAV:  24    -0.298040974848E+03    0.21255E-03   -0.36635E-04 14700   0.642E-01    0.518E-02
DAV:  25    -0.298040966938E+03    0.79095E-05   -0.11131E-04 13740   0.186E-01    0.147E-02
DAV:  26    -0.298040960591E+03    0.63472E-05   -0.12728E-05  9760   0.673E-02    0.937E-03
DAV:  27    -0.298040949224E+03    0.11367E-04   -0.16751E-06  5400   0.598E-02    0.517E-03
DAV:  28    -0.298040949659E+03   -0.43510E-06   -0.31030E-06  6110   0.673E-02
   1 F= -.29804095E+03 E0= -.29799232E+03  d E =-.972536E-01
 E-fermi :   7.3163
```

With that density and the kinetic-energy density held, the levels were found again on a mesh of 12×7×7, where the electrons fill them to 7.2899 eV. That mesh gives:

| Gaussians' width (eV) | States per eV, spin and cell at the Fermi level |
| --- | --- |
| 0.05 | 4.0129 |
| 0.1 | 4.2157 |
| 0.15 | 4.4046 |
| 0.2 | 4.6427 |
| 0.3 | 5.1526 |

With Gaussians of 0.1 eV, from −1 to +1 eV about the Fermi level in steps of 0.05 eV, it is:

```
19.903 18.384 16.628 15.076 13.911 13.053 12.317 11.548 10.675 9.736 8.850 8.095 7.398 6.626 5.777 5.021 4.528 4.310 4.242 4.214 4.216 4.301 4.503 4.792 5.086 5.290 5.351 5.279 5.110 4.873 4.607 4.373 4.216 4.119 4.031 3.945 3.884 3.848 3.794 3.695 3.560
```

λ and the Sommerfeld coefficient take the density of states at 0.1 eV, 0.468 per eV and atom, the narrowest width that agrees within a tenth with the 0.503 of the carriers' calculation, which interpolates the bands and smears them as at 300 K. Their difference is taken as its error, which that choice keeps under a tenth.

### The main supercell, of 54 atoms

Its vectors are 9.90, 9.90 and 9.90 Å long. The potential's phonons, in THz, are:

```
1.75 1.75 1.76 1.76 2.12 2.12 2.23 2.25 2.25 2.26 2.26 2.41 2.41 2.47 2.48 2.51
2.51 2.60 2.60 2.62 2.62 2.62 2.62 2.73 2.76 2.76 2.81 2.81 2.82 2.83 2.92 2.92
2.92 2.92 2.93 3.13 3.23 3.23 3.41 3.41 3.43 3.44 3.44 3.45 3.45 3.62 3.64 3.65
3.70 3.70 3.70 3.70 3.97 3.97 4.08 4.08 4.09 4.09 4.10 4.11 4.33 4.38 4.49 4.49
4.50 4.50 4.51 4.51 4.67 4.68 4.72 4.72 4.75 4.77 4.77 4.77 4.77 4.88 4.90 4.99
4.99 5.03 5.04 5.04 5.04 5.05 5.05 5.07 5.10 5.10 5.11 5.11 5.18 5.19 5.20 5.20
5.29 5.29 5.29 5.29 5.33 5.33 5.51 5.52 5.64 5.64 5.76 5.76 5.76 5.76 5.77 5.77
5.84 5.96 5.96 6.05 6.08 6.11 6.11 6.11 6.11 6.16 6.31 6.31 6.42 6.42 6.43 6.43
6.62 6.67 6.67 6.93 6.94 7.10 7.11 7.35 7.36 7.45 7.45 7.46 7.46 7.49 7.49 7.51
7.51 7.63 7.63 7.64 7.64 7.99 7.99 8.10 8.10 8.15 8.21 8.21 8.21 8.21 8.26
```

| Group | Modes | From (THz) | To (THz) | Geometric mean (THz) | Share on Ca | Share on Ni | Share on Sn |
| --- | --- | --- | --- | --- | --- | --- | --- |
| 1 | 23 | 1.75 | 2.62 | 2.28 | 0.05 | 0.30 | 0.65 |
| 2 | 29 | 2.73 | 3.70 | 3.20 | 0.03 | 0.35 | 0.62 |
| 3 | 27 | 3.97 | 4.90 | 4.46 | 0.27 | 0.57 | 0.17 |
| 4 | 45 | 4.99 | 6.31 | 5.50 | 0.19 | 0.69 | 0.12 |
| 5 | 35 | 6.42 | 8.26 | 7.41 | 0.00 | 0.73 | 0.27 |

At rest, on a 3×3×3 mesh of 14 distinct wave vectors, VASP gave the lines below. Each batch of displaced runs had its own run at rest, so n and P can differ in their last digits from those shown.

```
       N       E                     dE             d eps       ncg     rms          rms(c)
DAV:   1    -0.930896877120E+03   -0.93090E+03   -0.71127E+01 22680   0.259E+02    0.730E+01
DAV:   2    -0.116369607222E+04   -0.23280E+03   -0.15619E+03 18990   0.696E+02    0.145E+02
DAV:   3    -0.104455120856E+04    0.11914E+03   -0.72894E+02 21570   0.374E+02    0.857E+01
DAV:   4    -0.963895183300E+03    0.80656E+02   -0.22497E+02 23325   0.229E+02    0.564E+01
DAV:   5    -0.937890222252E+03    0.26005E+02   -0.56792E+01 23115   0.145E+02    0.445E+01
DAV:   6    -0.929182565090E+03    0.87077E+01   -0.22553E+01 25005   0.705E+01    0.401E+01
DAV:   7    -0.918409514754E+03    0.10773E+02   -0.99274E+00 24210   0.538E+01    0.353E+01
DAV:   8    -0.899720110372E+03    0.18689E+02   -0.23025E+01 26280   0.985E+01    0.214E+01
DAV:   9    -0.896696777562E+03    0.30233E+01   -0.13432E+01 26040   0.492E+01    0.144E+01
DAV:  10    -0.895165200227E+03    0.15316E+01   -0.41961E+00 24600   0.400E+01    0.968E+00
DAV:  11    -0.894524039732E+03    0.64116E+00   -0.31126E+00 24870   0.325E+01    0.715E+00
DAV:  12    -0.894075110192E+03    0.44893E+00   -0.16501E+00 25260   0.253E+01    0.268E+00
DAV:  13    -0.894236183321E+03   -0.16107E+00   -0.80686E-01 20520   0.209E+01    0.455E+00
DAV:  14    -0.894143266039E+03    0.92917E-01   -0.43187E-01 25560   0.134E+01    0.277E+00
DAV:  15    -0.894105841737E+03    0.37424E-01   -0.28236E-01 25200   0.104E+01    0.142E+00
DAV:  16    -0.894154734049E+03   -0.48892E-01   -0.23121E-01 25410   0.789E+00    0.279E+00
DAV:  17    -0.894113834138E+03    0.40900E-01   -0.85345E-02 23880   0.614E+00    0.126E+00
DAV:  18    -0.894107791139E+03    0.60430E-02   -0.39530E-02 25800   0.346E+00    0.505E-01
DAV:  19    -0.894110934676E+03   -0.31435E-02   -0.15966E-02 21135   0.275E+00    0.771E-01
DAV:  20    -0.894108128362E+03    0.28063E-02   -0.10372E-02 25470   0.242E+00    0.293E-01
DAV:  21    -0.894110990453E+03   -0.28621E-02   -0.14648E-02 24960   0.224E+00    0.617E-01
DAV:  22    -0.894108543474E+03    0.24470E-02   -0.37763E-03 25395   0.131E+00    0.328E-01
DAV:  23    -0.894107942271E+03    0.60120E-03   -0.34396E-03 24585   0.106E+00    0.108E-01
DAV:  24    -0.894107983490E+03   -0.41218E-04   -0.98866E-04 21810   0.448E-01    0.131E-01
DAV:  25    -0.894107910986E+03    0.72504E-04   -0.28370E-04 16230   0.417E-01    0.593E-02
DAV:  26    -0.894107916612E+03   -0.56267E-05   -0.16840E-04 18645   0.310E-01    0.719E-02
DAV:  27    -0.894107893431E+03    0.23182E-04   -0.83166E-05 14880   0.225E-01    0.246E-02
DAV:  28    -0.894107894240E+03   -0.80946E-06   -0.61121E-05 16920   0.115E-01    0.124E-02
DAV:  29    -0.894107893589E+03    0.65097E-06   -0.14468E-05 10950   0.687E-02
   1 F= -.89410789E+03 E0= -.89394855E+03  d E =-.318689E+00
 E-fermi :   7.2937
```

The root mean square force is 0.022 eV/Å. The levels within 0.45 eV of the Fermi level, measured from it, are:

```
Γ: −0.380 −0.380 −0.235 −0.235 −0.089 −0.089 −0.088 −0.088 0.219 0.220 0.220 0.220 0.327 0.327
(0, 0, 0.333): −0.439 −0.413 −0.370 −0.343 −0.334 −0.237 −0.004 0.121 0.146 0.317 0.324 0.337 0.373 0.417
(0, 0.333, −0.333): −0.437 −0.437 −0.377 −0.272 −0.272 −0.084 −0.084 0.007 0.007 0.081 0.354 0.354 0.395 0.395 0.446 0.446
(0, 0.333, 0): −0.439 −0.413 −0.370 −0.343 −0.334 −0.237 −0.004 0.121 0.146 0.317 0.324 0.337 0.373 0.417
(0, 0.333, 0.333): −0.402 −0.370 −0.359 −0.336 −0.287 −0.210 −0.129 −0.008 −0.003 0.154 0.185 0.283 0.296 0.309 0.324 0.335
(0.333, −0.333, −0.333): −0.419 −0.404 −0.294 −0.061 −0.006 0.016 0.026 0.076 0.111 0.174 0.248 0.337 0.363
(0.333, −0.333, 0): −0.437 −0.437 −0.377 −0.272 −0.272 −0.084 −0.084 0.007 0.007 0.081 0.354 0.354 0.395 0.395 0.446 0.446
(0.333, −0.333, 0.333): −0.419 −0.404 −0.294 −0.061 −0.006 0.016 0.026 0.076 0.111 0.174 0.248 0.337 0.363
(0.333, 0, −0.333): −0.437 −0.437 −0.377 −0.272 −0.272 −0.084 −0.084 0.007 0.007 0.081 0.354 0.354 0.395 0.395 0.446 0.446
(0.333, 0, 0): −0.439 −0.413 −0.370 −0.343 −0.334 −0.237 −0.004 0.121 0.146 0.317 0.324 0.337 0.373 0.417
(0.333, 0, 0.333): −0.402 −0.370 −0.359 −0.336 −0.287 −0.210 −0.129 −0.008 −0.003 0.154 0.185 0.283 0.296 0.309 0.324 0.335
(0.333, 0.333, −0.333): −0.420 −0.404 −0.294 −0.061 −0.006 0.016 0.026 0.076 0.111 0.174 0.248 0.337 0.363
(0.333, 0.333, 0): −0.402 −0.370 −0.359 −0.336 −0.287 −0.210 −0.129 −0.008 −0.003 0.154 0.185 0.283 0.296 0.309 0.324 0.335
(0.333, 0.333, 0.333): −0.409 −0.380 −0.258 −0.258 −0.235 −0.181 −0.181 −0.089 −0.088 0.095 0.095 0.220 0.220
```

With Gaussians of 0.15 eV this mesh has n = 13.6675 states per eV and spin, and its pairs of different states have the weight P = 169.8222 per eV².

As an example of the elements, these are the sizes in meV of pattern 1's ΔH among the levels nearest the Fermi level at (0.333, −0.333, −0.333), which lie at −0.061, −0.006, 0.016, 0.026, 0.076 and 0.111 eV:

```
Group 1
   1.10    0.93    2.01    1.04    1.11    2.10
   0.93    0.42    2.75    2.86    0.17    3.12
   2.01    2.75    1.21    3.56    1.89    2.96
   1.04    2.86    3.56    3.04    1.09    3.55
   1.11    0.17    1.89    1.09    0.38    0.40
   2.10    3.12    2.96    3.55    0.40    1.74
Group 2
   2.92    3.44    4.93    4.87    4.66    0.43
   3.44    3.73    5.37    1.54    1.67    2.90
   4.93    5.37    2.71    1.83    3.13    1.36
   4.87    1.54    1.83    3.33    4.30    1.42
   4.66    1.67    3.13    4.30    7.22    2.62
   0.43    2.90    1.36    1.42    2.62    3.38
Group 3
   2.87    3.02    3.20    2.67    3.72    0.25
   3.02    0.75    3.04    2.85    5.59    2.43
   3.20    3.04    1.16    3.32    2.24    1.64
   2.67    2.85    3.32    3.11    3.11    1.98
   3.72    5.59    2.24    3.11    3.15    1.32
   0.25    2.43    1.64    1.98    1.32    1.45
Group 4
   0.53    3.55    4.56    4.59    1.60    1.36
   3.55    1.69    1.46    1.22    1.82    2.09
   4.56    1.46    2.43    1.44    2.63    0.87
   4.59    1.22    1.44    0.43    0.99    1.42
   1.60    1.82    2.63    0.99    1.62    3.19
   1.36    2.09    0.87    1.42    3.19    1.78
Group 5
   1.14    4.83    4.03    3.28    3.36    1.44
   4.83    3.20    3.34    1.51    4.43    3.74
   4.03    3.34    0.13    4.04    3.01    1.95
   3.28    1.51    4.04    4.64    1.16    2.21
   3.36    4.43    3.01    1.16    2.16    0.96
   1.44    3.74    1.95    2.21    0.96    3.91
```

Pattern 1. VASP's last line for each group, forward and then reversed:

```
   1 F= -.89408869E+03 E0= -.89392918E+03  d E =-.319015E+00
   1 F= -.89408916E+03 E0= -.89392993E+03  d E =-.318471E+00
   1 F= -.89407305E+03 E0= -.89391446E+03  d E =-.317167E+00
   1 F= -.89407332E+03 E0= -.89391314E+03  d E =-.320362E+00
   1 F= -.89408064E+03 E0= -.89392136E+03  d E =-.318562E+00
   1 F= -.89407998E+03 E0= -.89392067E+03  d E =-.318624E+00
   1 F= -.89407479E+03 E0= -.89391529E+03  d E =-.318996E+00
   1 F= -.89407065E+03 E0= -.89391152E+03  d E =-.318260E+00
   1 F= -.89401789E+03 E0= -.89385830E+03  d E =-.319182E+00
   1 F= -.89402173E+03 E0= -.89386266E+03  d E =-.318139E+00
```

| Group | A² (meV) | DFT's work (meV) | S (meV²/eV²) | D (meV²) | Mean square (meV²) | Its λ |
| --- | --- | --- | --- | --- | --- | --- |
| 1 | 1.4200 | 37.55 | 1017.545 | 2.928 | 5.713 | 0.0468 |
| 2 | 2.1537 | 67.72 | 1513.013 | 8.896 | 8.908 | 0.0488 |
| 3 | 1.9875 | 56.97 | 1220.646 | 5.843 | 7.066 | 0.0432 |
| 4 | 1.4754 | 71.80 | 925.852 | 5.303 | 5.438 | 0.0439 |
| 5 | 4.9705 | 169.92 | 1225.869 | 8.675 | 7.351 | 0.0188 |

Pattern 2. VASP's last line for each group, forward and then reversed:

```
   1 F= -.89409283E+03 E0= -.89393359E+03  d E =-.318472E+00
   1 F= -.89409161E+03 E0= -.89393208E+03  d E =-.319042E+00
   1 F= -.89407022E+03 E0= -.89391055E+03  d E =-.319341E+00
   1 F= -.89405797E+03 E0= -.89389888E+03  d E =-.318166E+00
   1 F= -.89407471E+03 E0= -.89391541E+03  d E =-.318588E+00
   1 F= -.89407443E+03 E0= -.89391518E+03  d E =-.318495E+00
   1 F= -.89405743E+03 E0= -.89389821E+03  d E =-.318438E+00
   1 F= -.89406160E+03 E0= -.89390219E+03  d E =-.318805E+00
   1 F= -.89399537E+03 E0= -.89383566E+03  d E =-.319416E+00
   1 F= -.89399852E+03 E0= -.89383959E+03  d E =-.317879E+00
```

| Group | A² (meV) | DFT's work (meV) | S (meV²/eV²) | D (meV²) | Mean square (meV²) | Its λ |
| --- | --- | --- | --- | --- | --- | --- |
| 1 | 1.1529 | 29.31 | 812.475 | 2.084 | 4.539 | 0.0458 |
| 2 | 2.7977 | 85.12 | 2660.378 | 17.361 | 15.820 | 0.0668 |
| 3 | 2.3965 | 65.21 | 1380.149 | 6.613 | 7.989 | 0.0406 |
| 4 | 2.0589 | 95.01 | 1184.924 | 8.659 | 7.130 | 0.0413 |
| 5 | 6.2200 | 217.99 | 1399.898 | 6.959 | 8.127 | 0.0166 |

Pattern 3. VASP's last line for each group, forward and then reversed:

```
   1 F= -.89409398E+03 E0= -.89393476E+03  d E =-.318435E+00
   1 F= -.89409375E+03 E0= -.89393428E+03  d E =-.318956E+00
   1 F= -.89407390E+03 E0= -.89391367E+03  d E =-.320467E+00
   1 F= -.89407385E+03 E0= -.89391538E+03  d E =-.316942E+00
   1 F= -.89406826E+03 E0= -.89390891E+03  d E =-.318710E+00
   1 F= -.89406843E+03 E0= -.89390912E+03  d E =-.318626E+00
   1 F= -.89404933E+03 E0= -.89388983E+03  d E =-.319000E+00
   1 F= -.89404442E+03 E0= -.89388527E+03  d E =-.318309E+00
   1 F= -.89396239E+03 E0= -.89380350E+03  d E =-.317790E+00
   1 F= -.89396171E+03 E0= -.89380217E+03  d E =-.319089E+00
```

| Group | A² (meV) | DFT's work (meV) | S (meV²/eV²) | D (meV²) | Mean square (meV²) | Its λ |
| --- | --- | --- | --- | --- | --- | --- |
| 1 | 1.0596 | 24.47 | 833.650 | 2.158 | 4.659 | 0.0512 |
| 2 | 2.0893 | 65.40 | 1556.297 | 8.728 | 9.125 | 0.0516 |
| 3 | 2.8189 | 79.86 | 1493.936 | 7.188 | 8.651 | 0.0373 |
| 4 | 2.5554 | 123.71 | 1518.641 | 9.637 | 9.006 | 0.0420 |
| 5 | 8.2330 | 290.95 | 2223.394 | 21.059 | 13.817 | 0.0213 |

Here N = 3 × 4.2157 = 12.6470 per eV, which is kept at every width. Averaged over the patterns:

| Group | r | Frequency times √r (THz) | λ at 0.05 eV | λ at 0.1 eV | λ at 0.15 eV | λ at 0.2 eV | λ at 0.3 eV |
| --- | --- | --- | --- | --- | --- | --- | --- |
| 1 | 1.086 | 2.38 | 0.0468 | 0.0491 | 0.0480 | 0.0462 | 0.0432 |
| 2 | 1.071 | 3.32 | 0.0590 | 0.0574 | 0.0557 | 0.0547 | 0.0520 |
| 3 | 1.040 | 4.55 | 0.0423 | 0.0432 | 0.0404 | 0.0382 | 0.0356 |
| 4 | 1.061 | 5.67 | 0.0420 | 0.0428 | 0.0424 | 0.0413 | 0.0391 |
| 5 | 0.996 | 7.40 | 0.0200 | 0.0197 | 0.0189 | 0.0183 | 0.0175 |
| Sum |  |  | 0.2101 | 0.2122 | 0.2054 | 0.1987 | 0.1874 |

### The coupling and the temperature

| Gaussians' width (eV) | States per eV and atom at the Fermi level | λ in 54 atoms, at a fixed density of states |
| --- | --- | --- |
| 0.05 | 0.4459 | 0.210 |
| 0.1 | 0.4684 | 0.212 |
| 0.15 | 0.4894 | 0.205 |
| 0.2 | 0.5159 | 0.199 |
| 0.3 | 0.5725 | 0.187 |

The main supercell's patterns give 0.202, 0.211 and 0.203 at 0.15 eV, and their mean is λ = 0.205. Each group's standard deviation over the patterns, as a share of its mean, is 0.06, 0.17, 0.07, 0.03 and 0.13. Times its part of λ and over √3, these give 0.0016, 0.0056, 0.0017, 0.0008 and 0.0014, which in quadrature are the sampling error. The other errors are the average's largest change over the widths at which its mesh keeps half its density of states, and the density of states' error, given above:

| Sampling | Difference from the smaller cell, its sampling included | Gaussians' width in the average | In the density of states | In quadrature |
| --- | --- | --- | --- | --- |
| 0.006 | not tested | 0.018 | 0.015 | 0.024 |

At 47.99 K for each THz the groups' frequencies are 114, 159, 218, 272 and 355 K. Weighted by their parts of λ, their logarithmic mean is ω_log = 188 K and their root mean square is ω₂ = 215 K.

Allen and Dynes's formula is Tc = f₁ f₂ (ω_log/1.2) exp[−1.04 (1 + λ)/(λ − μ* (1 + 0.62 λ))], with f₁ = [1 + (λ/(2.46 (1 + 3.8 μ*)))^(3/2)]^(1/3) and f₂ = 1 + (ω₂/ω_log − 1) λ²/(λ² + (1.82 (1 + 6.3 μ*) ω₂/ω_log)²). It is zero where the denominator isn't positive. For μ* = 0.1 the denominator is 0.093, f₁ = 1.005 and f₂ = 1.001. In K, at λ and at the two ends of its bar:

| Coulomb repulsion μ*, a setting | At λ = 0.21 | At λ = 0.18 | At λ = 0.23 |
| --- | --- | --- | --- |
| 0 | 0.35 | 0.18 | 0.60 |
| 0.1 | under 0.01 | under 0.01 | under 0.01 |
| 0.13 | under 0.01 | under 0.01 | under 0.01 |
| 0.16 | under 0.01 | under 0.01 | under 0.01 |

The electrons' heat capacity is γT, with γ = (π²k²/3) × 0.4684 per eV and atom × (1 + λ) = 1.331 mJ/K² for a mole of atoms.

The density's relative error, 0.073, moves both factors, and λ's other errors come to 0.019, so γ's bar is 1.104 × √(0.019² + [0.073 × (1 + 2λ)]²) = 0.116 mJ/K².

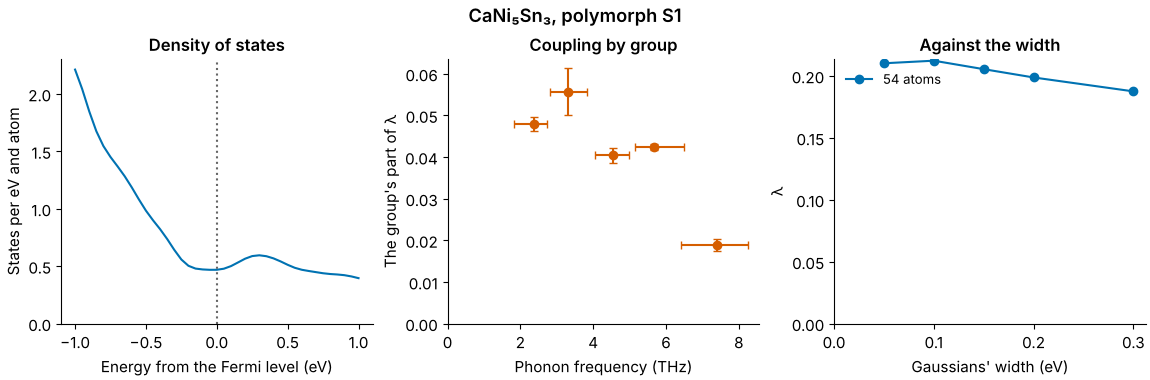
The density of states of both spins, with Gaussians of 0.1 eV (left). Each group of phonons' part of the coupling λ in the main supercell, with its range of frequencies and its sampling error (middle). The whole of λ against the width of the Gaussians that stand for the Fermi surface, at a fixed density of states (right).

### Limits

The main supercell holds 3 of the phonons' wave vectors.

A supercell of 108 atoms wasn't run, so λ's change with the cell's size is untested.

The Coulomb repulsion μ* wasn't calculated, so the temperature is given for several settings, and always with the same mean phonon.

Every mode takes its group's mean correction to the stiffness, though the coupling itself softens the modes that couple most. Using the mean therefore tends to underestimate λ, which no bar covers.

The theory is isotropic and harmonic. Spin polarisation, spin fluctuations and spin–orbit coupling are left out, and no bar covers those or the functional's error.

### Wall time and hardware

Phonons by finite displacements in PET-MAD, supercells of 108 and 54 atoms: 43 s of wall time on 16 virtual x86-64 CPUs (AMD EPYC), loading included
VASP, r²SCAN+rVV10, 18 atoms on 294 wave vectors: 1273 s of wall time on 60 virtual x86-64 CPUs
VASP, r²SCAN+rVV10, displaced supercell of 54 atoms on 14 wave vectors: a median of 1658 s of wall time each over 30 runs, on 60 virtual x86-64 CPUs
